# The orderings of Sr6Eu3Mn2CoCl24 on framework F2

The nominal charges in Sr6Eu3Mn2CoCl24 are Sr +2, Eu +2, Mn +2, Co +2 and Cl -1. This lists ways in which its elements can be arranged on one framework, each relaxed, atoms and cell together. These energies come from a learned interatomic potential, not from DFT, and are for static structures at zero pressure.

Framework F2 was taken from state S52. In its cell of 36 atoms, Mn, Co, Sr and Eu share sites, which gives 55440 arrangements. With the shared sites taken as alike it has space group P-1, and 2 symmetry operations map the cell on itself. 1166 distinct ones were relaxed. A lattice cluster expansion proposed most of them, by importance sampling, but every energy is the potential's own. In 558 the atoms left the framework as they relaxed.

The mean cell, in Å and degrees: a 6.842, b 8.488, c 18.399, α 91.0, β 101.3, γ 111.7
Its other atoms, in fractional coordinates:
Cl 0.816 0.049 0.989
Cl 0.782 0.834 0.151
Cl 0.227 0.801 0.779
Cl 0.629 0.627 0.923
Cl 0.740 0.655 0.316
Cl 0.750 0.564 0.497
Cl 0.532 0.391 0.069
Cl 0.510 0.240 0.241
Cl 0.596 0.307 0.631
Cl 0.823 0.127 0.792
Cl 0.502 0.114 0.422
Cl 0.469 0.877 0.576
Cl 0.198 0.474 0.473
Cl 0.168 0.446 0.651
Cl 0.020 0.258 0.247
Cl 0.965 0.053 0.411
Cl 0.383 0.227 0.824
Cl 0.277 0.984 0.979
Cl 0.028 0.974 0.611
Cl 0.659 0.681 0.745
Cl 0.291 0.852 0.156
Cl 0.268 0.706 0.327
Cl 0.078 0.529 0.906
Cl 0.065 0.446 0.083
The shared sites:
1 0.541 0.594 0.600
2 0.285 0.505 0.799
3 0.419 0.043 0.702
4 0.907 0.553 0.201
5 0.629 0.958 0.284
6 0.844 0.203 0.546
7 0.390 0.389 0.364
8 0.116 0.797 0.453
9 0.417 0.719 0.031
10 0.974 0.904 0.855
11 0.711 0.321 0.952
12 0.173 0.135 0.111

Each line gives the elements on the shared sites in that order, the space group before relaxing if it isn't P1, the number of arrangements that symmetry makes the same as this one, the relaxed volume in Å³/atom, and the energy in meV per atom above the lowest state of Sr6Eu3Mn2CoCl24 that the search found. These are the 100 lowest of the 1166, in no order.

Sr Eu Sr Sr Mn Eu Co Mn Sr Sr Sr Eu, ×2, 26.27, +1.3
Eu Sr Sr Eu Sr Mn Mn Co Eu Sr Sr Sr, ×2, 26.26, +1.1, left the framework
Sr Sr Eu Eu Eu Mn Mn Co Sr Sr Sr Sr, ×2, 26.26, +0.5, left the framework
Sr Eu Sr Sr Sr Eu Sr Sr Co Eu Mn Mn, ×2, 26.27, +0.7, left the framework
Sr Eu Eu Sr Sr Mn Mn Co Sr Sr Eu Sr, ×2, 26.26, +1.1, left the framework
Sr Eu Eu Eu Sr Mn Mn Co Sr Sr Sr Sr, ×2, 26.26, +1.3, left the framework
Sr Sr Eu Sr Eu Mn Mn Co Sr Sr Eu Sr, ×2, 26.26, +1.3, left the framework
Eu Sr Sr Sr Eu Mn Mn Co Sr Sr Sr Eu, ×2, 26.26, +0.6, left the framework
Sr Sr Eu Sr Eu Mn Mn Co Sr Eu Sr Sr, ×2, 26.27, +1.1, left the framework
Sr Eu Sr Eu Sr Eu Sr Sr Co Sr Mn Mn, ×2, 26.27, +1.3, left the framework
Sr Sr Sr Sr Mn Eu Co Mn Eu Sr Eu Sr, ×2, 26.26, +1.2
Eu Sr Eu Sr Sr Sr Sr Sr Co Eu Mn Mn, ×2, 26.27, +0.7, left the framework
Sr Eu Eu Eu Sr Sr Sr Sr Mn Mn Co Sr, ×2, 26.26, +0.5, left the framework
Sr Sr Sr Eu Sr Eu Eu Sr Co Sr Mn Mn, ×2, 26.26, +1.0, left the framework
Sr Sr Sr Eu Mn Eu Co Mn Eu Sr Sr Sr, ×2, 26.26, +0.6
Sr Sr Eu Eu Eu Sr Sr Sr Mn Mn Co Sr, ×2, 26.27, +1.3, left the framework
Sr Sr Sr Eu Mn Sr Co Mn Sr Eu Eu Sr, ×2, 26.26, +1.2
Eu Eu Sr Sr Sr Mn Mn Co Sr Sr Sr Eu, ×2, 26.27, +1.3, left the framework
Sr Eu Eu Eu Mn Sr Co Mn Sr Sr Sr Sr, ×2, 26.26, +1.3
Sr Eu Sr Eu Eu Mn Mn Co Sr Sr Sr Sr, ×2, 26.27, +0.8, left the framework
Sr Sr Eu Sr Sr Eu Sr Sr Co Eu Mn Mn, ×2, 26.27, +1.0, left the framework
Eu Mn Sr Sr Sr Sr Eu Sr Eu Co Mn Sr, ×2, 26.26, +1.3
Sr Sr Eu Sr Mn Eu Co Mn Sr Sr Sr Eu, ×2, 26.26, +1.0
Eu Sr Sr Sr Sr Eu Sr Eu Mn Mn Co Sr, ×2, 26.27, +1.2, left the framework
Eu Sr Eu Sr Sr Mn Mn Co Sr Sr Sr Eu, ×2, 26.27, +0.8, left the framework
Sr Eu Sr Eu Eu Sr Sr Sr Mn Mn Co Sr, ×2, 26.27, +0.8, left the framework
Eu Eu Sr Sr Sr Sr Sr Sr Co Eu Mn Mn, ×2, 26.27, +0.4, left the framework
Sr Eu Sr Sr Eu Mn Mn Co Sr Eu Sr Sr, ×2, 26.27, +1.2, left the framework
Sr Eu Eu Sr Sr Sr Sr Eu Mn Mn Co Sr, ×2, 26.26, +0.7, left the framework
Sr Eu Eu Sr Mn Sr Co Mn Sr Eu Sr Sr, ×2, 26.25, +1.2
Sr Sr Sr Eu Eu Sr Eu Sr Mn Mn Co Sr, ×2, 26.27, +0.8, left the framework
Sr Mn Eu Sr Eu Eu Sr Sr Sr Co Mn Sr, ×2, 26.26, +1.2
Sr Sr Eu Sr Mn Eu Co Mn Sr Sr Eu Sr, ×2, 26.26, +1.2
Eu Sr Eu Sr Sr Mn Mn Co Sr Eu Sr Sr, ×2, 26.26, +0.4, left the framework
Sr Sr Eu Sr Sr Sr Eu Sr Co Eu Mn Mn, ×2, 26.27, +1.3, left the framework
Eu Sr Sr Sr Mn Sr Co Mn Eu Sr Sr Eu, ×2, 26.26, +1.3
Eu Eu Sr Sr Mn Sr Co Mn Sr Eu Sr Sr, ×2, 26.26, +1.3
Eu Eu Sr Sr Sr Sr Sr Eu Mn Mn Co Sr, ×2, 26.27, +1.0, left the framework
Sr Sr Sr Eu Sr Mn Mn Co Sr Sr Eu Eu, ×2, 26.26, +1.1, left the framework
Sr Eu Sr Sr Eu Mn Mn Co Sr Sr Sr Eu, ×2, 26.27, +1.3, left the framework
Sr Eu Eu Sr Sr Sr Sr Sr Co Eu Mn Mn, ×2, 26.26, 0.0, left the framework
Sr Sr Sr Eu Eu Mn Mn Co Eu Sr Sr Sr, ×2, 26.26, +0.4, left the framework
Sr Sr Eu Eu Eu Sr Sr Sr Co Sr Mn Mn, ×2, 26.27, +0.8, left the framework
Sr Sr Sr Sr Eu Mn Mn Co Eu Sr Eu Sr, ×2, 26.26, +1.1, left the framework
Eu Eu Sr Eu Mn Sr Co Mn Sr Sr Sr Sr, ×2, 26.26, +1.1
Sr Sr Sr Sr Eu Sr Eu Sr Mn Mn Co Eu, ×2, 26.27, +0.7, left the framework
Sr Sr Eu Sr Eu Mn Mn Co Sr Sr Sr Eu, ×2, 26.27, +1.0, left the framework
Eu Sr Sr Sr Eu Mn Mn Co Sr Eu Sr Sr, ×2, 26.26, +0.9, left the framework
Mn Mn Co Sr Sr Eu Sr Eu Sr Eu Sr Sr, ×2, 26.08, +1.3
Sr Sr Sr Eu Mn Sr Co Mn Sr Sr Eu Eu, ×2, 26.25, +0.4
Eu Eu Sr Sr Sr Mn Mn Co Sr Eu Sr Sr, ×2, 26.27, +0.7, left the framework
Sr Eu Sr Sr Eu Sr Sr Sr Co Eu Mn Mn, ×2, 26.27, +0.5, left the framework
Eu Sr Eu Eu Mn Sr Co Mn Sr Sr Sr Sr, ×2, 26.27, +0.8
Eu Sr Sr Eu Eu Mn Mn Co Sr Sr Sr Sr, ×2, 26.26, +0.1, left the framework
Sr Sr Sr Eu Mn Sr Co Mn Sr Eu Sr Eu, ×2, 26.26, +0.7
Sr Eu Sr Sr Sr Eu Sr Eu Mn Mn Co Sr, ×2, 26.27, +1.1, left the framework
Sr Sr Sr Co Mn Sr Eu Eu Eu Sr Sr Mn, ×2, 26.04, +1.2, left the framework
Sr Eu Sr Eu Eu Sr Sr Sr Co Sr Mn Mn, ×2, 26.27, +0.5, left the framework
Sr Sr Sr Sr Mn Eu Co Mn Eu Sr Sr Eu, ×2, 26.26, +0.8
Sr Sr Eu Sr Sr Sr Eu Sr Mn Mn Co Eu, ×2, 26.28, +1.3, left the framework
Sr Sr Sr Sr Mn Sr Co Mn Sr Eu Eu Eu, ×2, 26.26, +1.3
Sr Eu Sr Eu Mn Sr Co Mn Eu Sr Sr Sr, ×2, 26.26, +1.2
Eu Eu Sr Eu Sr Mn Mn Co Sr Sr Sr Sr, ×2, 26.27, +1.0, left the framework
Sr Eu Sr Eu Sr Sr Eu Sr Co Sr Mn Mn, ×2, 26.27, +1.0, left the framework
Eu Sr Sr Sr Eu Mn Mn Co Sr Sr Eu Sr, ×2, 26.27, +1.0, left the framework
Sr Sr Sr Sr Sr Eu Eu Eu Mn Mn Co Sr, ×2, 26.27, +1.3, left the framework
Sr Eu Eu Sr Eu Sr Sr Sr Co Sr Mn Mn, ×2, 26.27, +1.3, left the framework
Sr Sr Sr Eu Eu Sr Sr Sr Mn Mn Co Eu, ×2, 26.26, 0.0, left the framework
Eu Eu Eu Sr Sr Mn Mn Co Sr Sr Sr Sr, ×2, 26.26, 0.0, left the framework
Sr Sr Sr Eu Sr Mn Mn Co Eu Sr Eu Sr, ×2, 26.27, +1.3, left the framework
Eu Sr Eu Sr Eu Mn Mn Co Sr Sr Sr Sr, ×2, 26.26, +0.1, left the framework
Sr Eu Sr Eu Sr Sr Sr Eu Co Sr Mn Mn, ×2, 26.27, +1.3, left the framework
Sr Sr Sr Sr Eu Mn Mn Co Sr Eu Sr Eu, ×2, 26.27, +1.2, left the framework
Sr Sr Sr Sr Eu Mn Mn Co Sr Sr Eu Eu, ×2, 26.27, +1.0, left the framework
Sr Mn Sr Sr Sr Eu Eu Eu Sr Co Mn Sr, ×2, 26.26, +1.2
Eu Sr Sr Sr Mn Eu Co Mn Eu Sr Sr Sr, ×2, 26.25, +0.8
Sr Sr Eu Eu Sr Sr Sr Sr Co Eu Mn Mn, ×2, 26.27, +0.6, left the framework
Sr Eu Sr Sr Sr Sr Sr Eu Co Eu Mn Mn, ×2, 26.27, +0.9, left the framework
Sr Sr Sr Eu Mn Eu Co Mn Sr Eu Sr Sr, ×2, 26.26, +1.0
Eu Sr Sr Eu Sr Mn Mn Co Sr Sr Eu Sr, ×2, 26.27, +1.3, left the framework
Sr Sr Sr Eu Mn Sr Co Mn Eu Sr Eu Sr, ×2, 26.26, +0.7
Eu Eu Sr Sr Eu Mn Mn Co Sr Sr Sr Sr, ×2, 26.26, +0.6, left the framework
Sr Eu Sr Eu Sr Sr Sr Sr Co Eu Mn Mn, ×2, 26.27, +0.1, left the framework
Sr Sr Sr Eu Mn Eu Co Mn Sr Sr Eu Sr, ×2, 26.26, +0.9
Eu Sr Sr Eu Sr Mn Mn Co Sr Eu Sr Sr, ×2, 26.27, +1.3, left the framework
Sr Sr Sr Sr Mn Eu Co Mn Sr Eu Sr Eu, ×2, 26.27, +1.3
Sr Sr Sr Sr Mn Sr Co Mn Eu Sr Eu Eu, ×2, 26.25, +0.8
Sr Sr Eu Sr Sr Mn Mn Co Sr Eu Eu Sr, ×2, 26.26, +1.3, left the framework
Sr Eu Eu Sr Sr Sr Eu Sr Mn Mn Co Sr, ×2, 26.27, +0.9, left the framework
Eu Eu Sr Sr Sr Mn Mn Co Eu Sr Sr Sr, ×2, 26.27, +1.2, left the framework
Eu Eu Eu Sr Sr Sr Sr Sr Co Sr Mn Mn, ×2, 26.27, +0.8, left the framework
Sr Sr Sr Sr Mn Eu Co Mn Sr Sr Eu Eu, ×2, 26.26, +1.1
Sr Sr Sr Sr Mn Sr Co Mn Eu Eu Sr Eu, ×2, 26.25, +1.1
Eu Sr Sr Sr Eu Mn Mn Co Eu Sr Sr Sr, ×2, 26.26, +0.9, left the framework
Sr Sr Sr Sr Sr Mn Mn Co Eu Sr Eu Eu, ×2, 26.26, +1.2, left the framework
Sr Eu Sr Sr Eu Sr Eu Sr Mn Mn Co Sr, ×2, 26.27, +1.2, left the framework
Sr Sr Sr Eu Eu Mn Mn Co Sr Eu Sr Sr, ×2, 26.27, +0.9, left the framework
Sr Eu Eu Sr Sr Eu Sr Sr Co Sr Mn Mn, ×2, 26.27, +1.1, left the framework
Sr Sr Sr Eu Eu Mn Mn Co Sr Sr Eu Sr, ×2, 26.26, +0.7, left the framework
Sr Mn Eu Sr Sr Sr Sr Sr Co Eu Eu Mn, ×2, 26.66, +1.2, left the framework

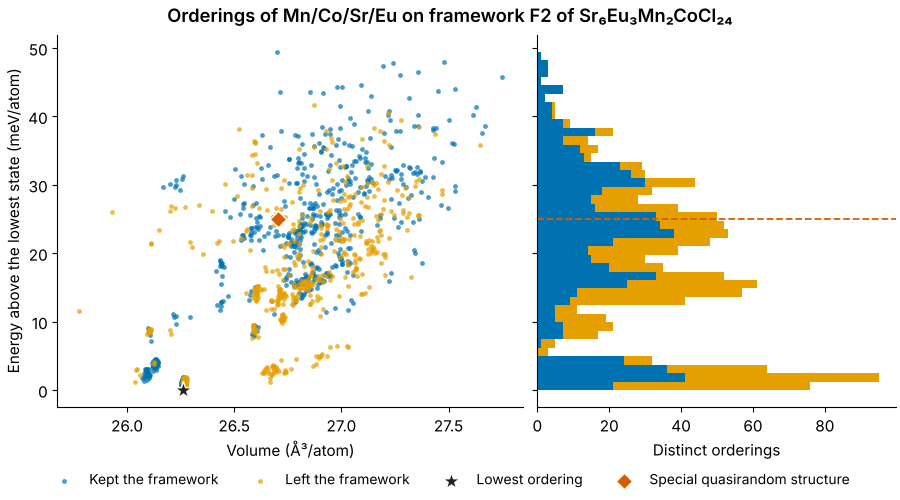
A sample of 1,166 orderings of Mn/Co/Sr/Eu in the 36-atom cell of framework F2, weighted towards low energies, lies from 0.0 to +49.5 meV/atom once relaxed. The special quasirandom structure lies at +25.0. In 558 the atoms left the framework.
